# The melt: density, structure, diffusion, conductivity and viscosity: Sr3V5F26, polymorph S2

The nominal charges in Sr3V5F26 are Sr +2, V +4 and F -1.

Classical molecular dynamics of the melt in a learned interatomic potential, with diffusion from mean squared displacements and viscosity from the Green–Kubo relation. A melt has no memory of a polymorph, so this holds for the composition. The box holds 408 atoms for 82 ps, so the melt cannot part into two liquids or lose a gas as a real one might, and diffusion in so small a box is somewhat too slow. The nuclei are classical, and the potential has no explicit electrons.

A box of 408 atoms was melted at 1360 K and drawn out into a cube. Copies were run at 1.05, 1.2 and 1.35 times 950 K, a working value that was set from the runs on polymorph S2 and is not a melting point. Each settled for 12 ps and was measured for 20 ps at zero pressure, and then ran for 50 ps at its mean volume with a weak thermostat. The time step was 2 fs.

A run is left out if it swelled to over 2.5 times the volume of the crystal at rest, as when something boils off, or if its volume drifted steadily by over 6% from the first three tenths of the measured stretch to the last three. So is any run hotter than one that swelled.

| T (K) | Volume over the crystal's | Drift (%) | Kept |
| --- | --- | --- | --- |
| 1000 | 1.29 ± 0.01 | 0.9 | yes |
| 1140 | 1.36 ± 0.01 | -1.3 | yes |
| 1280 | 1.52 ± 0.04 | 5.0 | yes |

At 1280 K the volume still changed by over 3%, so the values there are rough.

## Density and heat capacity

The enthalpy is measured from the crystal at rest, whose volume is 13.61 Å³ per atom. Errors are from five blocks, and are doubled, since a melt's blocks are correlated. The density is 1.66054 × 29.751/V, where 29.751 is the mean atomic mass.

| T set (K) | T found (K) | Enthalpy (meV/atom) | V (Å³/atom) | Density (g/cm³) |
| --- | --- | --- | --- | --- |
| 1000 | 1026 | 338.7 ± 5.2 | 17.50 ± 0.15 | 2.822 ± 0.024 |
| 1140 | 1133 | 377.0 ± 3.2 | 18.52 ± 0.12 | 2.667 ± 0.018 |
| 1280 | 1282 | 439.4 ± 7.0 | 20.65 ± 0.57 | 2.392 ± 0.066 |

A melt that is still settling, or boiling, shows a drift. These are successive tenths of each measured stretch, as the enthalpy and V.

| Tenth | 1000 K | 1140 K | 1280 K |
| --- | --- | --- | --- |
| 1 | 333.6, 17.71 | 375.9, 18.81 | 438.2, 20.18 |
| 2 | 348.6, 17.48 | 376.4, 18.68 | 445.4, 20.33 |
| 3 | 334.7, 17.46 | 373.9, 18.63 | 439.4, 20.56 |
| 4 | 338.5, 17.43 | 377.3, 18.32 | 438.0, 21.14 |
| 5 | 328.2, 17.17 | 379.8, 18.44 | 434.1, 20.30 |
| 6 | 332.4, 17.32 | 386.4, 18.45 | 435.2, 19.61 |
| 7 | 337.0, 17.34 | 383.8, 18.53 | 432.5, 20.27 |
| 8 | 341.8, 17.78 | 368.2, 18.60 | 428.6, 20.88 |
| 9 | 346.4, 17.75 | 375.2, 18.49 | 444.9, 21.75 |
| 10 | 345.6, 17.59 | 372.8, 18.28 | 457.3, 21.49 |

A straight line's slope is Σ (T − T̄) y / Σ (T − T̄)², with the temperatures found, and its error is from the points' errors or their scatter, whichever is larger. With y = ln V the expansion is 21.52/33062 = 651 ± 117 × 10⁻⁶/K, and with y the enthalpy the heat capacity is 13058/33062 = 0.3950 meV/K per atom, or 4.58 ± 0.40 k.

## Structure

g(r) is the density of one element's atoms at a distance r from another's, over their mean density. It was gathered in steps of 0.05 Å, and is printed in steps of 0.1 Å from the first that isn't empty.

At 1000 K:

| r (Å) | F–F | F–V | F–Sr | V–V | V–Sr | Sr–Sr |
| --- | --- | --- | --- | --- | --- | --- |
| 1.55 | 0 | 0.08 | 0 | 0 | 0 | 0 |
| 1.65 | 0 | 3.14 | 0 | 0 | 0 | 0 |
| 1.75 | 0 | 9.73 | 0 | 0 | 0 | 0 |
| 1.85 | 0 | 9.46 | 0 | 0 | 0 | 0 |
| 1.95 | 0 | 4.83 | 0 | 0 | 0 | 0 |
| 2.05 | 0.01 | 1.85 | 0.04 | 0 | 0 | 0 |
| 2.15 | 0.09 | 0.68 | 0.51 | 0 | 0 | 0 |
| 2.25 | 0.46 | 0.31 | 1.77 | 0 | 0 | 0 |
| 2.35 | 1.20 | 0.13 | 3.15 | 0 | 0 | 0 |
| 2.45 | 2.07 | 0.07 | 3.64 | 0 | 0 | 0 |
| 2.55 | 2.52 | 0.04 | 3.12 | 0 | 0 | 0 |
| 2.65 | 2.46 | 0.05 | 2.45 | 0 | 0 | 0 |
| 2.75 | 2.06 | 0.04 | 1.77 | 0 | 0 | 0 |
| 2.85 | 1.62 | 0.07 | 1.28 | 0 | 0 | 0 |
| 2.95 | 1.26 | 0.08 | 0.99 | 0.01 | 0 | 0 |
| 3.05 | 1.05 | 0.13 | 0.78 | 0.05 | 0.03 | 0 |
| 3.15 | 0.92 | 0.18 | 0.68 | 0.09 | 0.14 | 0 |
| 3.25 | 0.84 | 0.27 | 0.62 | 0.09 | 0.53 | 0 |
| 3.35 | 0.79 | 0.36 | 0.60 | 0.12 | 1.13 | 0.01 |
| 3.45 | 0.81 | 0.48 | 0.56 | 0.27 | 1.81 | 0 |
| 3.55 | 0.86 | 0.58 | 0.60 | 0.66 | 2.39 | 0.05 |
| 3.65 | 0.92 | 0.75 | 0.63 | 1.09 | 2.75 | 0.11 |
| 3.75 | 0.91 | 0.86 | 0.70 | 1.42 | 2.76 | 0.21 |
| 3.85 | 0.83 | 0.97 | 0.75 | 1.25 | 2.94 | 0.44 |
| 3.95 | 0.76 | 1.05 | 0.83 | 0.87 | 3.17 | 0.68 |
| 4.05 | 0.73 | 1.14 | 0.91 | 0.63 | 3.53 | 0.81 |
| 4.15 | 0.73 | 1.22 | 0.99 | 0.44 | 3.42 | 0.98 |
| 4.25 | 0.76 | 1.26 | 1.05 | 0.42 | 2.79 | 1.09 |
| 4.35 | 0.80 | 1.30 | 1.17 | 0.46 | 2.10 | 1.20 |
| 4.45 | 0.85 | 1.28 | 1.27 | 0.60 | 1.44 | 1.33 |
| 4.55 | 0.91 | 1.25 | 1.35 | 0.66 | 1.02 | 1.32 |
| 4.65 | 0.96 | 1.16 | 1.39 | 0.79 | 0.73 | 1.26 |
| 4.75 | 1.03 | 1.08 | 1.45 | 0.93 | 0.62 | 1.31 |
| 4.85 | 1.07 | 1.02 | 1.46 | 1.06 | 0.52 | 1.20 |
| 4.95 | 1.11 | 0.96 | 1.38 | 1.23 | 0.47 | 1.11 |
| 5.05 | 1.12 | 0.91 | 1.32 | 1.31 | 0.46 | 1.05 |
| 5.15 | 1.13 | 0.91 | 1.16 | 1.39 | 0.45 | 1.11 |
| 5.25 | 1.13 | 0.91 | 1.07 | 1.46 | 0.45 | 0.94 |
| 5.35 | 1.12 | 0.94 | 0.95 | 1.53 | 0.51 | 1.00 |
| 5.45 | 1.11 | 0.97 | 0.88 | 1.55 | 0.53 | 0.91 |
| 5.55 | 1.08 | 0.98 | 0.81 | 1.56 | 0.55 | 0.96 |
| 5.65 | 1.05 | 0.99 | 0.83 | 1.50 | 0.58 | 0.92 |
| 5.75 | 1.03 | 1.03 | 0.84 | 1.42 | 0.58 | 1.10 |
| 5.85 | 1.01 | 1.04 | 0.85 | 1.47 | 0.64 | 1.01 |
| 5.95 | 1.00 | 1.04 | 0.85 | 1.36 | 0.66 | 1.06 |

At 1140 K:

| r (Å) | F–F | F–V | F–Sr | V–V | V–Sr | Sr–Sr |
| --- | --- | --- | --- | --- | --- | --- |
| 1.55 | 0 | 0.13 | 0 | 0 | 0 | 0 |
| 1.65 | 0 | 3.61 | 0 | 0 | 0 | 0 |
| 1.75 | 0 | 10.42 | 0 | 0 | 0 | 0 |
| 1.85 | 0 | 9.33 | 0 | 0 | 0 | 0 |
| 1.95 | 0 | 4.90 | 0 | 0 | 0 | 0 |
| 2.05 | 0.02 | 1.94 | 0.08 | 0 | 0 | 0 |
| 2.15 | 0.14 | 0.75 | 0.67 | 0 | 0 | 0 |
| 2.25 | 0.55 | 0.32 | 2.01 | 0 | 0 | 0 |
| 2.35 | 1.29 | 0.16 | 3.24 | 0 | 0 | 0 |
| 2.45 | 2.07 | 0.10 | 3.53 | 0 | 0 | 0 |
| 2.55 | 2.47 | 0.07 | 3.17 | 0 | 0 | 0 |
| 2.65 | 2.40 | 0.07 | 2.40 | 0 | 0 | 0 |
| 2.75 | 2.06 | 0.06 | 1.79 | 0 | 0 | 0 |
| 2.85 | 1.66 | 0.08 | 1.32 | 0.01 | 0 | 0 |
| 2.95 | 1.32 | 0.11 | 1.06 | 0.01 | 0.01 | 0 |
| 3.05 | 1.09 | 0.15 | 0.85 | 0.04 | 0.05 | 0 |
| 3.15 | 0.96 | 0.20 | 0.71 | 0.10 | 0.21 | 0 |
| 3.25 | 0.83 | 0.28 | 0.67 | 0.09 | 0.58 | 0 |
| 3.35 | 0.80 | 0.38 | 0.61 | 0.15 | 1.35 | 0 |
| 3.45 | 0.83 | 0.49 | 0.64 | 0.30 | 1.96 | 0.01 |
| 3.55 | 0.86 | 0.62 | 0.64 | 0.59 | 2.56 | 0.06 |
| 3.65 | 0.91 | 0.70 | 0.68 | 0.95 | 2.79 | 0.15 |
| 3.75 | 0.90 | 0.84 | 0.71 | 1.28 | 2.87 | 0.28 |
| 3.85 | 0.84 | 0.93 | 0.76 | 1.17 | 2.87 | 0.49 |
| 3.95 | 0.78 | 1.02 | 0.82 | 0.93 | 3.14 | 0.78 |
| 4.05 | 0.74 | 1.09 | 0.91 | 0.60 | 3.35 | 1.02 |
| 4.15 | 0.74 | 1.17 | 0.95 | 0.51 | 3.12 | 1.20 |
| 4.25 | 0.77 | 1.21 | 1.09 | 0.49 | 2.72 | 1.29 |
| 4.35 | 0.80 | 1.24 | 1.14 | 0.53 | 2.04 | 1.39 |
| 4.45 | 0.86 | 1.25 | 1.24 | 0.67 | 1.44 | 1.44 |
| 4.55 | 0.91 | 1.18 | 1.31 | 0.69 | 1.04 | 1.32 |
| 4.65 | 0.97 | 1.14 | 1.39 | 0.84 | 0.76 | 1.37 |
| 4.75 | 1.01 | 1.08 | 1.45 | 0.94 | 0.64 | 1.31 |
| 4.85 | 1.06 | 1.02 | 1.44 | 1.14 | 0.52 | 1.29 |
| 4.95 | 1.09 | 0.99 | 1.38 | 1.19 | 0.50 | 1.05 |
| 5.05 | 1.11 | 0.93 | 1.32 | 1.33 | 0.50 | 1.11 |
| 5.15 | 1.12 | 0.93 | 1.21 | 1.35 | 0.51 | 1.04 |
| 5.25 | 1.11 | 0.93 | 1.07 | 1.40 | 0.51 | 1.05 |
| 5.35 | 1.10 | 0.95 | 1.02 | 1.43 | 0.51 | 1.00 |
| 5.45 | 1.08 | 0.98 | 0.93 | 1.39 | 0.55 | 0.94 |
| 5.55 | 1.08 | 1.01 | 0.87 | 1.45 | 0.58 | 0.96 |
| 5.65 | 1.06 | 1.01 | 0.84 | 1.39 | 0.59 | 0.99 |
| 5.75 | 1.03 | 1.03 | 0.84 | 1.41 | 0.67 | 0.87 |
| 5.85 | 1.02 | 1.04 | 0.84 | 1.34 | 0.61 | 0.99 |
| 5.95 | 1.01 | 1.05 | 0.84 | 1.30 | 0.65 | 0.98 |

At 1280 K:

| r (Å) | F–F | F–V | F–Sr | V–V | V–Sr | Sr–Sr |
| --- | --- | --- | --- | --- | --- | --- |
| 1.55 | 0 | 0.18 | 0 | 0 | 0 | 0 |
| 1.65 | 0 | 4.55 | 0 | 0 | 0 | 0 |
| 1.75 | 0 | 11.48 | 0 | 0 | 0 | 0 |
| 1.85 | 0 | 9.79 | 0 | 0 | 0 | 0 |
| 1.95 | 0 | 5.01 | 0.01 | 0 | 0 | 0 |
| 2.05 | 0.03 | 2.05 | 0.15 | 0 | 0 | 0 |
| 2.15 | 0.18 | 0.84 | 0.87 | 0 | 0 | 0 |
| 2.25 | 0.66 | 0.35 | 2.38 | 0 | 0 | 0 |
| 2.35 | 1.37 | 0.17 | 3.49 | 0 | 0 | 0 |
| 2.45 | 2.06 | 0.11 | 3.63 | 0 | 0 | 0 |
| 2.55 | 2.47 | 0.08 | 3.15 | 0 | 0 | 0 |
| 2.65 | 2.37 | 0.07 | 2.52 | 0 | 0 | 0 |
| 2.75 | 2.09 | 0.09 | 1.89 | 0 | 0 | 0 |
| 2.85 | 1.74 | 0.09 | 1.40 | 0.03 | 0 | 0 |
| 2.95 | 1.41 | 0.12 | 1.13 | 0.03 | 0.02 | 0 |
| 3.05 | 1.15 | 0.16 | 0.93 | 0.08 | 0.10 | 0 |
| 3.15 | 0.97 | 0.20 | 0.76 | 0.11 | 0.31 | 0 |
| 3.25 | 0.90 | 0.28 | 0.70 | 0.11 | 0.75 | 0 |
| 3.35 | 0.84 | 0.36 | 0.66 | 0.17 | 1.42 | 0.02 |
| 3.45 | 0.84 | 0.47 | 0.63 | 0.30 | 2.19 | 0.06 |
| 3.55 | 0.88 | 0.59 | 0.67 | 0.47 | 2.61 | 0.18 |
| 3.65 | 0.92 | 0.66 | 0.69 | 0.79 | 2.90 | 0.26 |
| 3.75 | 0.92 | 0.78 | 0.71 | 0.92 | 2.96 | 0.50 |
| 3.85 | 0.86 | 0.87 | 0.81 | 1.01 | 2.84 | 0.74 |
| 3.95 | 0.79 | 0.98 | 0.84 | 0.79 | 3.16 | 0.98 |
| 4.05 | 0.75 | 1.05 | 0.95 | 0.63 | 3.29 | 1.26 |
| 4.15 | 0.76 | 1.11 | 1.00 | 0.52 | 3.10 | 1.27 |
| 4.25 | 0.79 | 1.13 | 1.11 | 0.51 | 2.53 | 1.51 |
| 4.35 | 0.81 | 1.18 | 1.16 | 0.60 | 1.98 | 1.60 |
| 4.45 | 0.86 | 1.20 | 1.24 | 0.61 | 1.49 | 1.60 |
| 4.55 | 0.91 | 1.14 | 1.33 | 0.72 | 1.09 | 1.58 |
| 4.65 | 0.96 | 1.13 | 1.42 | 0.94 | 0.82 | 1.57 |
| 4.75 | 1.00 | 1.09 | 1.49 | 0.96 | 0.72 | 1.45 |
| 4.85 | 1.04 | 1.06 | 1.47 | 1.05 | 0.58 | 1.26 |
| 4.95 | 1.08 | 1.01 | 1.42 | 1.14 | 0.53 | 1.03 |
| 5.05 | 1.09 | 0.97 | 1.31 | 1.28 | 0.52 | 1.07 |
| 5.15 | 1.11 | 0.97 | 1.23 | 1.27 | 0.53 | 0.96 |
| 5.25 | 1.09 | 0.98 | 1.13 | 1.41 | 0.55 | 0.98 |
| 5.35 | 1.10 | 0.99 | 1.03 | 1.39 | 0.56 | 1.00 |
| 5.45 | 1.09 | 1.01 | 0.97 | 1.38 | 0.54 | 0.96 |
| 5.55 | 1.07 | 1.02 | 0.90 | 1.35 | 0.60 | 0.95 |
| 5.65 | 1.06 | 1.04 | 0.88 | 1.46 | 0.62 | 0.96 |
| 5.75 | 1.05 | 1.06 | 0.87 | 1.40 | 0.65 | 0.91 |
| 5.85 | 1.04 | 1.04 | 0.88 | 1.35 | 0.69 | 1.06 |
| 5.95 | 1.03 | 1.06 | 0.90 | 1.33 | 0.67 | 1.04 |

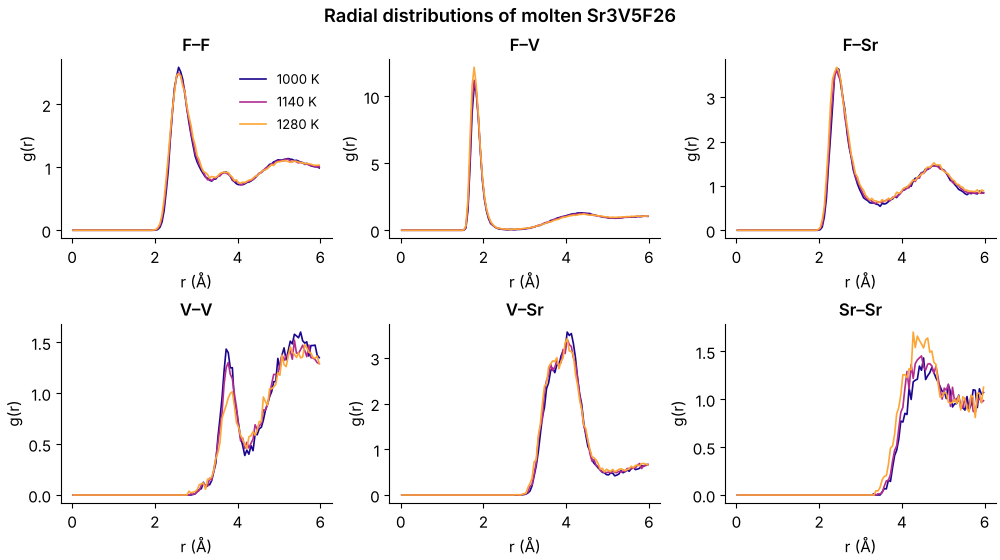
The radial distribution of each pair of elements in molten Sr3V5F26, at 1000, 1140 and 1280 K.

The number of neighbours is the integral of 4πr²ρ g(r) out to the minimum after the first peak, on the finer steps. A peak under 0.8 doesn't count, and a pair is left out unless g(r), smoothed, then falls to under 1 and under 0.6 of the peak within the range gathered.

| T (K) | Pair | Peak (Å) | Height | Minimum (Å) | Of the second round the first | Of the first round the second |
| --- | --- | --- | --- | --- | --- | --- |
| 1000 | F–F | 2.58 | 2.6 | 4.10 | 11.71 | 11.71 |
| 1140 | F–F | 2.58 | 2.5 | 4.10 | 11.21 | 11.21 |
| 1280 | F–F | 2.58 | 2.5 | 4.15 | 10.64 | 10.64 |
| 1000 | F–V | 1.78 | 10.7 | 2.65 | 1.09 | 5.67 |
| 1140 | F–V | 1.78 | 11.2 | 2.75 | 1.08 | 5.63 |
| 1280 | F–V | 1.78 | 12.2 | 2.65 | 1.05 | 5.45 |
| 1000 | F–Sr | 2.43 | 3.7 | 3.50 | 0.98 | 8.49 |
| 1140 | F–Sr | 2.43 | 3.6 | 3.40 | 0.91 | 7.92 |
| 1280 | F–Sr | 2.43 | 3.7 | 3.45 | 0.89 | 7.73 |
| 1000 | V–V | 3.73 | 1.4 | 4.25 | 1.09 | 1.09 |
| 1140 | V–V | 3.78 | 1.3 | 4.30 | 1.05 | 1.05 |
| 1280 | V–V | 3.88 | 1.0 | 4.25 | 0.79 | 0.79 |
| 1000 | V–Sr | 4.03 | 3.6 | 5.20 | 3.63 | 6.06 |
| 1140 | V–Sr | 4.03 | 3.4 | 5.00 | 3.30 | 5.49 |
| 1280 | V–Sr | 4.03 | 3.4 | 5.20 | 3.17 | 5.28 |
| 1280 | Sr–Sr | 4.28 | 1.7 | 5.65 | 2.72 | 2.72 |

## Diffusion

The mean squared displacement of F, in Å²:

| Time (ps) | 1000 K | 1140 K | 1280 K |
| --- | --- | --- | --- |
| 0.1 | 0.40 | 0.47 | 0.55 |
| 0.2 | 0.80 | 0.98 | 1.23 |
| 0.3 | 1.14 | 1.44 | 1.89 |
| 0.4 | 1.42 | 1.84 | 2.50 |
| 0.7 | 2.06 | 2.83 | 4.10 |
| 1.2 | 2.91 | 4.14 | 6.35 |
| 1.9 | 3.91 | 5.66 | 9.02 |
| 3.1 | 5.42 | 7.92 | 12.95 |
| 5.0 | 7.51 | 11.19 | 18.30 |
| 7.5 | 10.01 | 14.85 | 24.52 |
| 10.0 | 12.22 | 18.31 | 30.42 |
| 12.5 | 14.07 | 21.80 | 36.31 |
| 15.0 | 16.07 | 25.22 | 42.41 |
| 17.5 | 17.80 | 28.19 | 48.19 |
| 20.0 | 19.41 | 31.62 | 53.80 |

The mean squared displacement of V, in Å²:

| Time (ps) | 1000 K | 1140 K | 1280 K |
| --- | --- | --- | --- |
| 0.1 | 0.14 | 0.17 | 0.20 |
| 0.2 | 0.35 | 0.43 | 0.53 |
| 0.3 | 0.54 | 0.68 | 0.90 |
| 0.4 | 0.70 | 0.92 | 1.26 |
| 0.7 | 1.06 | 1.50 | 2.29 |
| 1.2 | 1.50 | 2.26 | 3.80 |
| 1.9 | 2.01 | 3.17 | 5.72 |
| 3.1 | 2.82 | 4.58 | 8.72 |
| 5.0 | 3.97 | 6.82 | 13.05 |
| 7.5 | 5.52 | 9.47 | 18.33 |
| 10.0 | 6.96 | 12.30 | 23.61 |
| 12.5 | 8.35 | 15.28 | 28.87 |
| 15.0 | 9.96 | 18.19 | 34.45 |
| 17.5 | 11.34 | 20.50 | 39.35 |
| 20.0 | 12.39 | 23.55 | 44.73 |

The mean squared displacement of Sr, in Å²:

| Time (ps) | 1000 K | 1140 K | 1280 K |
| --- | --- | --- | --- |
| 0.1 | 0.19 | 0.22 | 0.25 |
| 0.2 | 0.43 | 0.51 | 0.60 |
| 0.3 | 0.63 | 0.76 | 0.92 |
| 0.4 | 0.81 | 1.00 | 1.25 |
| 0.7 | 1.21 | 1.59 | 2.12 |
| 1.2 | 1.67 | 2.36 | 3.33 |
| 1.9 | 2.23 | 3.32 | 4.87 |
| 3.1 | 3.17 | 4.87 | 7.40 |
| 5.0 | 4.38 | 7.41 | 11.31 |
| 7.5 | 5.73 | 10.54 | 16.16 |
| 10.0 | 7.18 | 13.83 | 21.59 |
| 12.5 | 8.52 | 16.74 | 27.11 |
| 15.0 | 9.94 | 20.78 | 32.49 |
| 17.5 | 11.04 | 23.55 | 37.37 |
| 20.0 | 11.80 | 27.49 | 41.52 |

D is a sixth of the slope between a tenth and four tenths of the run, with an error from resampling the atoms. The table has it in 10⁻⁵ cm²/s, which is a tenth of an Å²/ps.

| Element | 1000 K | 1140 K | 1280 K |
| --- | --- | --- | --- |
| F | 1.31 ± 0.05 | 2.26 ± 0.10 | 3.95 ± 0.14 |
| V | 0.95 ± 0.09 | 1.86 ± 0.18 | 3.52 ± 0.29 |
| Sr | 0.85 ± 0.07 | 2.22 ± 0.27 | 3.43 ± 0.41 |

## Ionic conductivity

If the ions moved independently with their nominal charges, σ would be Σ N q² D / (V kT), which is 16.02 S/cm when q is in e, D in Å²/ps, V in Å³ and kT in eV. At 1000 K that is 16.02 × (312 × 1² × 0.1313 + 60 × 4² × 0.0950 + 36 × 2² × 0.0849)/(7142 × 0.0862) = 3.76 S/cm. Ions that are bound in a complex move together and carry less. So the second value uses the growth of the squared total dipole, Σ q r, between 1 and 3 ps, in the place of 6 t Σ N q² D. Its error is from five blocks.

| T (K) | Independent (S/cm) | Dipole's growth over 6 t V (e²/Å ps) | Together (S/cm) |
| --- | --- | --- | --- |
| 1000 | 3.76 ± 0.22 | 3.79e-3 ± 1.16e-3 | 0.71 ± 0.22 |
| 1140 | 6.07 ± 0.38 | 5.41e-3 ± 1.24e-3 | 0.88 ± 0.20 |
| 1280 | 8.80 ± 0.49 | 4.58e-3 ± 9.80e-4 | 0.67 ± 0.14 |

## Viscosity

The viscosity is V/kT times the integral of a shear stress's correlation with itself. Five independent shear stresses were followed, each in two halves of the run, and the error is the standard error of those ten. The table has the integral in mPa s against its upper limit.

| Limit (ps) | 1000 K | 1140 K | 1280 K |
| --- | --- | --- | --- |
| 0.2 | 1.16 ± 0.06 | 0.91 ± 0.04 | 0.67 ± 0.05 |
| 0.4 | 1.50 ± 0.11 | 1.10 ± 0.08 | 0.82 ± 0.06 |
| 0.6 | 1.76 ± 0.16 | 1.28 ± 0.11 | 0.87 ± 0.08 |
| 0.8 | 1.94 ± 0.20 | 1.32 ± 0.15 | 0.90 ± 0.10 |
| 1.0 | 2.08 ± 0.24 | 1.42 ± 0.15 | 0.99 ± 0.11 |
| 1.2 | 2.26 ± 0.27 | 1.51 ± 0.18 | 1.05 ± 0.14 |
| 1.4 | 2.44 ± 0.29 | 1.62 ± 0.19 | 1.10 ± 0.16 |
| 1.6 | 2.62 ± 0.31 | 1.69 ± 0.21 | 1.11 ± 0.16 |
| 1.8 | 2.77 ± 0.33 | 1.80 ± 0.22 | 1.17 ± 0.16 |
| 2.0 | 2.80 ± 0.38 | 1.88 ± 0.23 | 1.17 ± 0.15 |
| 2.2 | 2.92 ± 0.42 | 1.94 ± 0.25 | 1.17 ± 0.18 |
| 2.4 | 2.93 ± 0.46 | 2.06 ± 0.27 | 1.16 ± 0.21 |
| 2.6 | 2.87 ± 0.49 | 2.10 ± 0.29 | 1.14 ± 0.22 |
| 2.8 | 2.79 ± 0.53 | 2.17 ± 0.32 | 1.10 ± 0.23 |
| 3.0 | 2.71 ± 0.50 | 2.26 ± 0.33 | 1.10 ± 0.24 |
| 3.2 | 2.65 ± 0.53 | 2.35 ± 0.36 | 1.08 ± 0.23 |
| 3.4 | 2.72 ± 0.55 | 2.39 ± 0.38 | 1.05 ± 0.25 |
| 3.6 | 2.76 ± 0.58 | 2.45 ± 0.42 | 1.01 ± 0.26 |
| 3.8 | 2.74 ± 0.57 | 2.50 ± 0.44 | 0.99 ± 0.26 |
| 4.0 | 2.70 ± 0.61 | 2.57 ± 0.46 | 1.01 ± 0.29 |

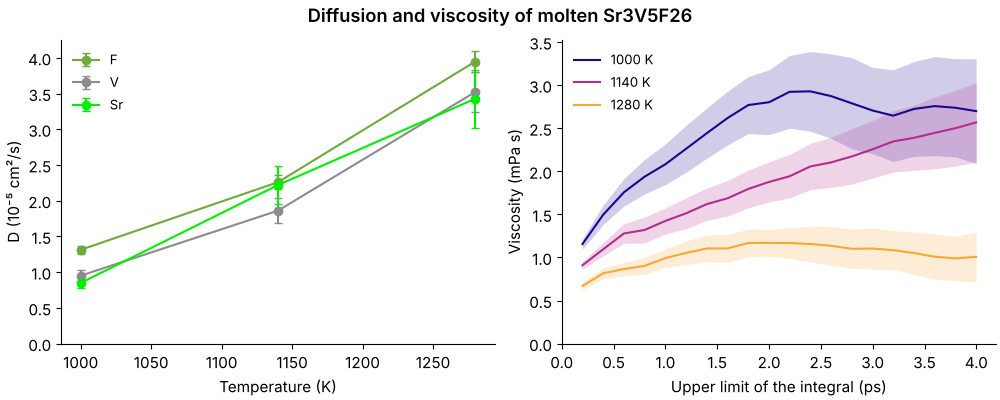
Each element's diffusion coefficient in molten Sr3V5F26 against temperature (left), and the Green–Kubo integral of its shear stress with its standard error (right). Its noise grows with the limit, so a viscosity is read from the first stretch that rises by under 15%, if there is one, and leaves out any later drift.

Noise grows with the limit, so the value taken is the mean over the first stretch, from 0.6, 1, 1.4 or 2 ps to twice that, in which the integral rises by under 15%. Half that stretch's change is added to its error in quadrature. Failing such a stretch the last is used, and gives only a lower limit if the rise is larger than the error. At 1000 K it is 2.77 ± 0.44 mPa s, from 1.4 to 2.8 ps. At 1140 K it is over 2.24 ± 0.49 mPa s, from 2 to 4 ps. At 1280 K it is 1.14 ± 0.18 mPa s, from 1.4 to 2.8 ps.
